# Work function: Y12ZnSn4, polymorph F1

The slabs' levels are VASP's, in r²SCAN+rVV10.

Y12ZnSn4 is treated as an alloy, with no charges.

## Set-up

The slabs are cut from F1-1, the ordering of polymorph F1 that stands for the most weight at 300 K, 95%. The slabs are those of the surface energies, with the same indices.

As it is calculated here, without spin or U, the crystal is a metal, so it has a work function and no band edges. That is the energy from the Fermi level to the vacuum just outside a face.

## The (001) face

The slab has 34 atoms in 2 repeats of the crystal, and as cut is 13.4 Å thick. No thicker one was run in DFT.

This is VASP's electrostatic energy of an electron, averaged over planes, on the slab's own zero. Each pair is a height above the slab's middle in Å and the energy in eV.

```
−13.84 3.869; −13.34 3.869; −12.84 3.869; −12.34 3.869; −11.84 3.869; −11.34 3.869; −10.84 3.868; −10.34 3.865; −9.84 3.857; −9.34 3.833; −8.84 3.762; −8.34 3.553; −7.84 2.960; −7.34 1.336; −6.84 −1.560; −6.34 −4.164; −5.84 −4.949; −5.34 −4.191; −4.84 −2.733; −4.34 −3.060; −3.84 −5.454; −3.34 −5.310; −2.84 −2.697; −2.34 −2.566; −1.84 −3.913; −1.34 −4.397; −0.84 −3.769; −0.34 −2.899; 0.16 −2.841; 0.66 −3.406; 1.16 −4.261; 1.66 −4.252; 2.16 −3.007; 2.66 −2.337; 3.16 −4.415; 3.66 −5.868; 4.16 −3.859; 4.66 −2.502; 5.16 −3.674; 5.66 −4.824; 6.16 −4.668; 6.66 −2.591; 7.16 0.400; 7.66 2.567; 8.16 3.411; 8.66 3.713; 9.16 3.817; 9.66 3.852; 10.16 3.863; 10.66 3.867; 11.16 3.868; 11.66 3.869; 12.16 3.869; 12.66 3.869; 13.16 3.869; 13.66 3.869
```

The vacuum level, read 1.5 Å from the cell's edge, is 3.869 eV. It changes by 0.000 eV over the next 0.7 Å inward.

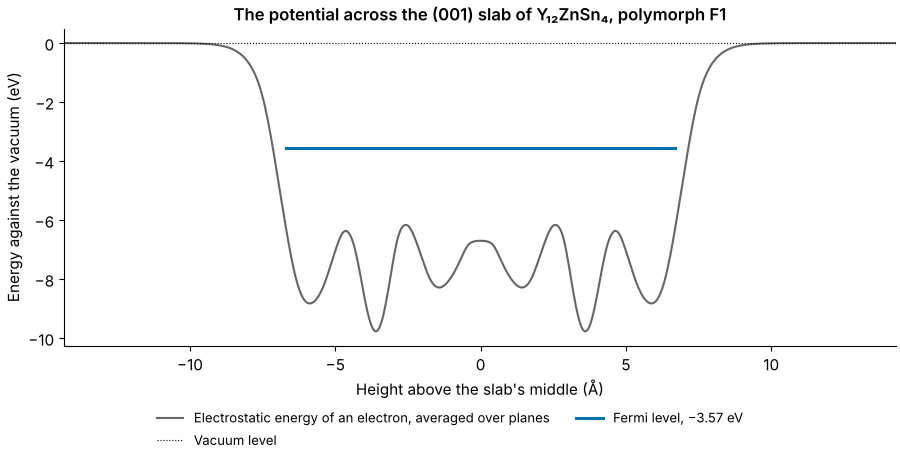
The potential across the (001) slab in r²SCAN+rVV10, with its Fermi level.

At each point of the relaxation the driver returned the mean vacuum level and the Fermi level, in eV.

| Point | Vacuum | Fermi level | Difference |
| --- | --- | --- | --- |
| 1 | 3.882 | 0.285 | 3.597 |
| 2 | 3.869 | 0.297 | 3.572 |

```
 E-fermi :   0.2972     XC(G=0):  -5.9168     alpha+bet : -5.0657
```

The slab's Fermi level is 0.297 eV, so its work function is 3.57 eV.

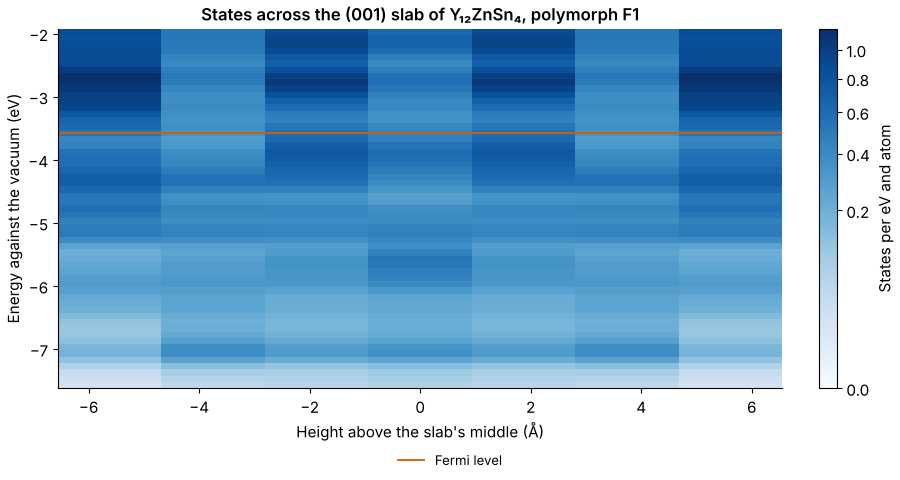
The density of states in slices across the (001) slab in r²SCAN+rVV10, counting only what lies within the atoms' spheres, with each atom shared between its two nearest slices. It comes from a 6×6×1 mesh with each level broadened by a Gaussian of 0.1 eV, so edges are blurred and a wide band can show false dips. The colour scale is stretched at its low end, so that faint states show.

## The (110) face

The slab has 34 atoms in 2 repeats of the crystal, and as cut is 14.1 Å thick. No thicker one was run in DFT.

This is VASP's electrostatic energy of an electron, averaged over planes, on the slab's own zero. Each pair is a height above the slab's middle in Å and the energy in eV.

```
−14.21 3.933; −13.71 3.933; −13.21 3.933; −12.71 3.933; −12.21 3.933; −11.71 3.932; −11.21 3.931; −10.71 3.927; −10.21 3.916; −9.71 3.882; −9.21 3.784; −8.71 3.509; −8.21 2.764; −7.71 0.847; −7.21 −2.388; −6.71 −4.384; −6.21 −4.143; −5.71 −3.868; −5.21 −3.815; −4.71 −3.179; −4.21 −2.982; −3.71 −3.386; −3.21 −3.342; −2.71 −3.392; −2.21 −3.609; −1.71 −3.968; −1.21 −4.494; −0.71 −3.313; −0.21 −1.984; 0.29 −2.108; 0.79 −3.603; 1.29 −4.503; 1.79 −3.846; 2.29 −3.597; 2.79 −3.364; 3.29 −3.347; 3.79 −3.359; 4.29 −2.926; 4.79 −3.315; 5.29 −3.873; 5.79 −3.848; 6.29 −4.271; 6.79 −4.223; 7.29 −1.844; 7.79 1.285; 8.29 2.947; 8.79 3.577; 9.29 3.808; 9.79 3.890; 10.29 3.919; 10.79 3.928; 11.29 3.931; 11.79 3.932; 12.29 3.933; 12.79 3.933; 13.29 3.933; 13.79 3.933; 14.29 3.933
```

The vacuum level, read 1.5 Å from the cell's edge, is 3.932 eV. It changes by 0.001 eV over the next 0.7 Å inward.

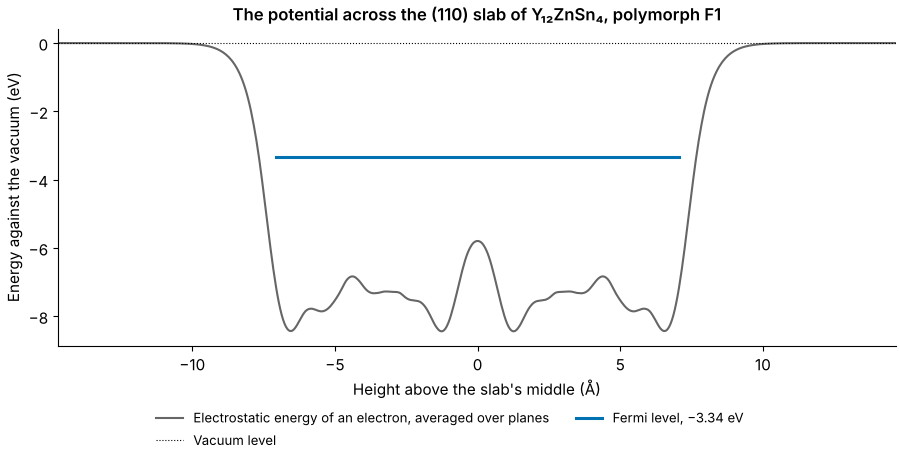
The potential across the (110) slab in r²SCAN+rVV10, with its Fermi level.

At each point of the relaxation the driver returned the mean vacuum level and the Fermi level, in eV.

| Point | Vacuum | Fermi level | Difference |
| --- | --- | --- | --- |
| 1 | 3.893 | 0.639 | 3.254 |
| 2 | 3.932 | 0.593 | 3.339 |

```
 E-fermi :   0.5925     XC(G=0):  -6.1595     alpha+bet : -5.3428
```

The slab's Fermi level is 0.593 eV, so its work function is 3.34 eV.

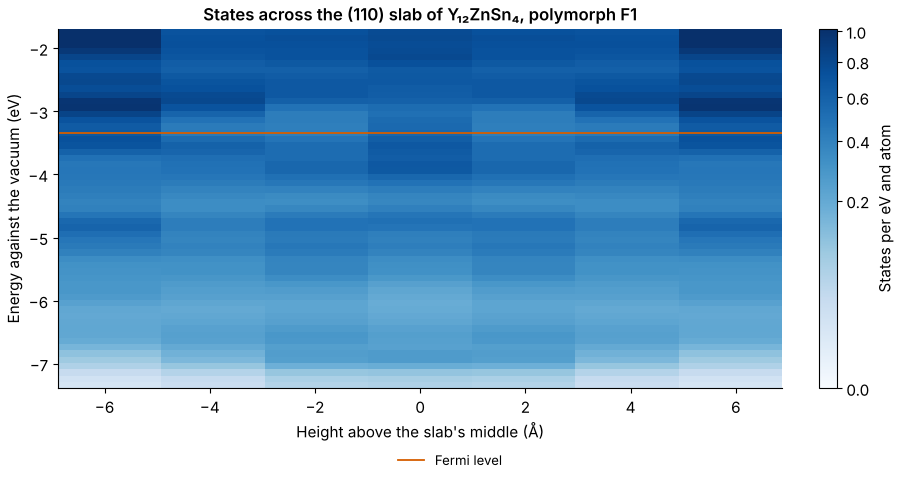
The density of states in slices across the (110) slab in r²SCAN+rVV10, counting only what lies within the atoms' spheres, with each atom shared between its two nearest slices. It comes from a 7×6×1 mesh with each level broadened by a Gaussian of 0.1 eV, so edges are blurred and a wide band can show false dips. The colour scale is stretched at its low end, so that faint states show.

## The (3 1 −1) face

The slab has 68 atoms in 4 repeats of the crystal, and as cut is 16.5 Å thick. No thicker one was run in DFT.

This is VASP's electrostatic energy of an electron, averaged over planes, on the slab's own zero. Each pair is a height above the slab's middle in Å and the energy in eV.

```
−15.40 3.842; −14.90 3.842; −14.40 3.843; −13.90 3.843; −13.40 3.843; −12.90 3.844; −12.40 3.844; −11.90 3.843; −11.40 3.837; −10.90 3.819; −10.40 3.768; −9.90 3.635; −9.40 3.304; −8.90 2.492; −8.40 0.988; −7.90 −1.195; −7.40 −3.735; −6.90 −4.448; −6.40 −3.569; −5.90 −3.188; −5.40 −3.274; −4.90 −3.432; −4.40 −3.490; −3.90 −3.053; −3.40 −3.461; −2.90 −3.805; −2.40 −3.023; −1.90 −2.977; −1.40 −3.527; −0.90 −3.568; −0.40 −3.563; 0.10 −3.113; 0.60 −3.001; 1.10 −3.818; 1.60 −3.556; 2.10 −2.942; 2.60 −3.429; 3.10 −3.566; 3.60 −3.437; 4.10 −3.338; 4.60 −3.225; 5.10 −3.818; 5.60 −3.629; 6.10 −2.583; 6.60 −3.216; 7.10 −4.301; 7.60 −3.826; 8.10 −2.209; 8.60 −0.035; 9.10 2.177; 9.60 3.442; 10.10 3.914; 10.60 4.085; 11.10 4.145; 11.60 4.166; 12.10 4.174; 12.60 4.177; 13.10 4.178; 13.60 4.179; 14.10 4.179; 14.60 4.179; 15.10 4.179; 15.60 4.179
```

The vacuum level, read 1.5 Å from the cell's edge, is 3.843 eV below the slab and 4.179 above it. It changes by 0.000 eV over the next 0.7 Å inward.

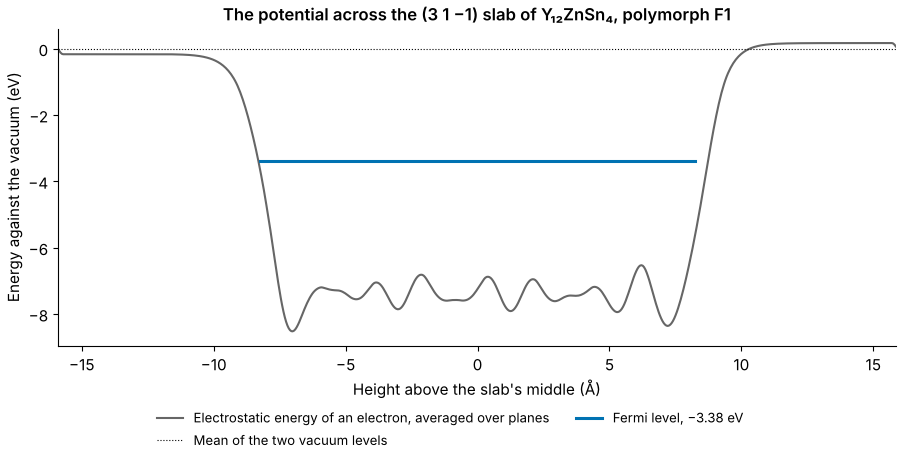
The potential across the (3 1 −1) slab in r²SCAN+rVV10, with its Fermi level. The step at the cell's edge is the dipole correction.

At each point of the relaxation the driver returned the mean vacuum level and the Fermi level, in eV.

| Point | Vacuum | Fermi level | Difference |
| --- | --- | --- | --- |
| 1 | 4.008 | 0.632 | 3.376 |
| 2 | 4.011 | 0.632 | 3.379 |

```
 E-fermi :   0.6319     XC(G=0):  -6.2748     alpha+bet : -5.4396
```

The slab's Fermi level is 0.632 eV, so its work function is 3.21 and 3.55 eV below and above.

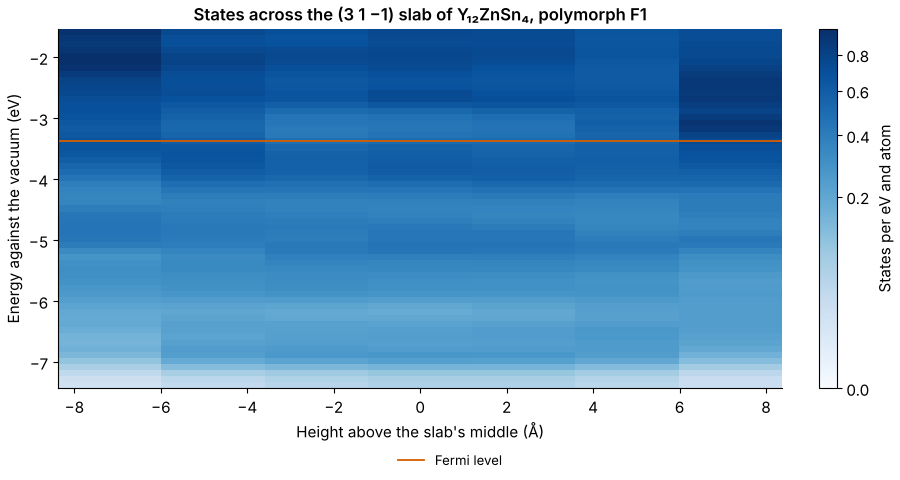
The density of states in slices across the (3 1 −1) slab in r²SCAN+rVV10, counting only what lies within the atoms' spheres, with each atom shared between its two nearest slices. It comes from a 4×3×1 mesh with each level broadened by a Gaussian of 0.1 eV, so edges are blurred and a wide band can show false dips. The colour scale is stretched at its low end, so that faint states show.

To test the mesh, the starting geometry of (001) is run on 6×6×1 and on 8×8×1. The Fermi level and the planar averages, on each in turn:

```
 E-fermi :   0.2848     XC(G=0):  -5.9261     alpha+bet : -5.0657

−12.84 3.882; −11.34 3.882; −9.84 3.870; −8.34 3.552; −6.84 −1.755; −5.34 −4.191; −3.84 −5.467; −2.34 −2.476; −0.84 −3.789; 0.66 −3.425; 2.16 −2.952; 3.66 −5.832; 5.16 −3.626; 6.66 −2.796; 8.16 3.402; 9.66 3.864; 11.16 3.882; 12.66 3.882

 E-fermi :   0.2846     XC(G=0):  -5.9247     alpha+bet : -5.0657

−12.84 3.882; −11.34 3.882; −9.84 3.870; −8.34 3.552; −6.84 −1.755; −5.34 −4.191; −3.84 −5.466; −2.34 −2.476; −0.84 −3.789; 0.66 −3.425; 2.16 −2.952; 3.66 −5.832; 5.16 −3.626; 6.66 −2.797; 8.16 3.402; 9.66 3.865; 11.16 3.882; 12.66 3.882
```

The work function is 3.882 − (0.285) = 3.597 eV on the first, and 3.882 − (0.285) = 3.597 on the second.

## Result and limits

In r²SCAN+rVV10 the work function is 3.57 eV on (001), 3.34 eV on (110) and 3.21 and 3.55 eV on the two sides of (3 1 −1). On (001) a finer mesh changes it by 0.00 eV. Where a face was relaxed in DFT, its error bar adds that to its last step's change in quadrature, and leaves out the slab's thickness and the functional. The faces are clean and in vacuum. Water, adsorbates or another termination add dipoles, which would move these levels. Spin–orbit coupling is left out.
